# The orderings of SrNb5Pt3 on framework F2

SrNb5Pt3 is treated as an alloy, with no charges. This lists ways in which its elements can be arranged on one framework, each relaxed, atoms and cell together. These energies come from a learned interatomic potential, not from DFT, and are for static structures at zero pressure.

Framework F2 was taken from state S3. In its cell of 36 atoms, Nb and Pt share sites, which gives 225792840 arrangements. With the shared sites taken as alike it has space group Pm, and 2 symmetry operations map the cell on itself. 1230 distinct ones were relaxed. A lattice cluster expansion proposed most of them, by importance sampling, but every energy is the potential's own. In 62 the atoms left the framework as they relaxed.

The mean cell, in Å and degrees: a 4.922, b 4.609, c 30.662, α 89.9, β 91.8, γ 90.0
Its other atoms, in fractional coordinates:
Sr 0.434 0.007 0.690
Sr 0.502 0.002 0.521
Sr 0.956 0.506 0.697
Sr 0.028 0.501 0.538
The shared sites:
1 0.921 0.005 0.966
2 0.407 0.005 0.917
3 0.892 0.006 0.774
4 0.861 0.001 0.612
5 0.427 0.005 0.014
6 0.896 0.005 0.869
7 0.400 0.006 0.819
8 0.950 0.004 0.160
9 0.938 0.004 0.063
10 0.469 0.002 0.401
11 0.451 0.003 0.304
12 0.449 0.003 0.208
13 0.446 0.004 0.111
14 0.971 0.002 0.447
15 0.960 0.003 0.353
16 0.949 0.003 0.257
17 0.527 0.505 0.966
18 0.023 0.505 0.917
19 0.501 0.506 0.776
20 0.562 0.511 0.611
21 0.034 0.505 0.015
22 0.513 0.506 0.870
23 0.004 0.506 0.819
24 0.558 0.504 0.161
25 0.542 0.504 0.064
26 0.115 0.502 0.406
27 0.099 0.503 0.308
28 0.078 0.503 0.210
29 0.047 0.504 0.112
30 0.628 0.502 0.445
31 0.605 0.503 0.353
32 0.594 0.503 0.258

Each line gives the elements on the shared sites in that order, the space group before relaxing if it isn't P1, the number of arrangements that symmetry makes the same as this one, the relaxed volume in Å³/atom, and the energy in meV per atom above the lowest state of SrNb5Pt3 that the search found. These are the 100 lowest of the 1230, in no order.

Pt Nb Pt Pt Nb Nb Nb Pt Nb Nb Nb Nb Nb Pt Nb Nb Pt Pt Pt Pt Nb Nb Nb Pt Nb Nb Nb Pt Nb Pt Nb Nb, Pm, ×1, 18.54, +19.1
Nb Nb Pt Pt Nb Nb Nb Pt Pt Nb Nb Nb Nb Pt Nb Pt Pt Nb Pt Pt Nb Nb Nb Pt Nb Nb Nb Nb Nb Pt Nb Pt, Pm, ×1, 18.47, +13.6
Pt Pt Pt Pt Nb Nb Nb Nb Nb Nb Nb Nb Nb Pt Nb Pt Pt Nb Pt Pt Nb Nb Nb Nb Pt Nb Nb Nb Nb Pt Nb Pt, Pm, ×1, 18.51, +19.4
Pt Nb Pt Pt Nb Nb Nb Nb Nb Nb Nb Pt Nb Pt Nb Pt Nb Nb Pt Pt Nb Nb Nb Nb Pt Nb Nb Pt Nb Pt Nb Pt, Pm, ×1, 18.47, +14.8
Pt Nb Pt Pt Nb Nb Nb Pt Nb Nb Pt Pt Nb Pt Nb Nb Pt Nb Pt Pt Nb Nb Nb Pt Nb Nb Nb Nb Nb Pt Nb Nb, Pm, ×1, 18.51, +17.0
Pt Pt Pt Pt Nb Nb Nb Pt Nb Nb Nb Nb Nb Pt Nb Pt Pt Nb Pt Pt Nb Nb Nb Pt Nb Nb Nb Nb Nb Pt Nb Nb, Pm, ×1, 18.52, +20.4
Pt Nb Pt Pt Nb Nb Nb Pt Nb Nb Nb Nb Pt Pt Pt Nb Pt Nb Pt Pt Nb Nb Nb Pt Nb Nb Nb Nb Nb Pt Nb Nb, Pm, ×1, 18.50, +19.7
Pt Nb Pt Pt Nb Pt Nb Nb Nb Nb Nb Pt Nb Pt Nb Nb Pt Nb Pt Pt Nb Pt Nb Pt Nb Nb Nb Nb Nb Pt Nb Nb, Pm, ×1, 18.47, +11.7
Nb Pt Pt Pt Nb Nb Nb Pt Nb Nb Nb Nb Pt Pt Nb Nb Nb Nb Pt Pt Nb Nb Nb Pt Nb Nb Nb Nb Pt Pt Pt Nb, Pm, ×1, 18.48, +14.0
Pt Nb Pt Pt Nb Nb Nb Pt Nb Nb Nb Nb Nb Pt Nb Pt Nb Nb Pt Pt Nb Nb Nb Pt Nb Nb Pt Nb Nb Pt Nb Pt, Pm, ×1, 18.50, +9.8
Pt Nb Pt Pt Pt Nb Nb Nb Nb Nb Nb Pt Nb Pt Nb Pt Pt Nb Pt Pt Nb Nb Nb Nb Nb Nb Nb Pt Nb Pt Nb Nb, Pm, ×1, 18.52, +15.2
Nb Pt Pt Pt Pt Nb Nb Nb Nb Nb Nb Pt Pt Pt Nb Nb Nb Nb Pt Pt Nb Nb Nb Nb Nb Nb Nb Pt Pt Pt Nb Nb, Pm, ×1, 18.51, +16.6
Pt Nb Pt Pt Pt Nb Nb Pt Nb Nb Nb Pt Nb Pt Nb Nb Pt Nb Pt Pt Nb Nb Nb Pt Nb Nb Nb Nb Nb Pt Nb Nb, Pm, ×1, 18.54, +15.3
Pt Nb Pt Pt Nb Nb Nb Nb Nb Nb Nb Nb Nb Pt Nb Pt Pt Nb Pt Pt Nb Nb Nb Pt Nb Nb Pt Nb Nb Pt Nb Pt, Pm, ×1, 18.52, +17.5
Nb Nb Pt Pt Nb Nb Nb Pt Nb Nb Nb Pt Nb Pt Nb Pt Pt Nb Pt Pt Nb Nb Nb Pt Nb Nb Nb Nb Nb Pt Nb Pt, Pm, ×1, 18.47, +18.0
Pt Nb Pt Pt Nb Nb Nb Pt Nb Nb Nb Nb Nb Pt Nb Pt Nb Nb Pt Pt Nb Pt Nb Pt Nb Nb Nb Nb Nb Pt Nb Pt, Pm, ×1, 18.46, +18.1
Pt Nb Pt Pt Nb Nb Nb Nb Nb Nb Nb Nb Nb Pt Nb Pt Nb Nb Pt Pt Nb Pt Nb Pt Pt Nb Nb Nb Nb Pt Pt Nb, Pm, ×1, 19.00, +18.3
Pt Nb Pt Pt Nb Nb Nb Pt Nb Nb Nb Nb Nb Pt Nb Nb Pt Nb Pt Pt Pt Nb Nb Pt Nb Nb Nb Pt Nb Pt Nb Nb, Pm, ×1, 18.54, +15.3
Nb Nb Pt Pt Pt Nb Nb Nb Nb Nb Nb Pt Nb Pt Nb Nb Nb Pt Pt Pt Pt Pt Nb Nb Nb Nb Nb Pt Nb Pt Nb Nb, Pm, ×1, 18.59, +20.3
Pt Nb Pt Pt Nb Pt Nb Pt Nb Nb Nb Nb Nb Pt Nb Nb Pt Nb Pt Pt Nb Pt Nb Pt Nb Nb Nb Nb Nb Pt Nb Nb, Pm, ×1, 18.52, +4.0
Pt Nb Pt Pt Nb Nb Nb Pt Nb Nb Nb Nb Nb Pt Pt Pt Nb Nb Pt Pt Nb Nb Nb Pt Nb Nb Nb Nb Nb Pt Nb Pt, Pm, ×1, 18.47, +10.6
Pt Nb Pt Pt Nb Nb Nb Nb Nb Nb Nb Nb Nb Pt Nb Pt Pt Nb Pt Pt Nb Nb Nb Nb Pt Nb Nb Pt Nb Pt Nb Pt, Pm, ×1, 18.51, +21.3
Pt Nb Pt Pt Nb Nb Nb Pt Nb Nb Nb Nb Nb Pt Pt Pt Nb Nb Pt Pt Nb Nb Nb Nb Nb Nb Nb Nb Nb Pt Pt Pt, Pm, ×1, 18.43, +5.8
Nb Nb Pt Pt Nb Nb Nb Pt Nb Nb Nb Nb Nb Pt Nb Pt Pt Pt Pt Pt Nb Nb Nb Pt Nb Nb Nb Nb Nb Pt Nb Pt, Pm, ×1, 18.50, +17.6
Nb Nb Pt Pt Nb Nb Nb Nb Nb Nb Nb Pt Nb Pt Pt Pt Pt Nb Pt Pt Nb Nb Nb Pt Nb Nb Nb Nb Nb Pt Pt Nb, Pm, ×1, 18.42, +21.6
Pt Nb Pt Pt Nb Nb Nb Nb Nb Nb Nb Nb Nb Pt Pt Pt Pt Nb Pt Pt Nb Nb Nb Pt Nb Nb Nb Nb Nb Pt Nb Pt, Pm, ×1, 18.49, +21.4
Pt Nb Pt Pt Nb Nb Nb Pt Nb Nb Nb Nb Nb Pt Nb Pt Pt Nb Pt Pt Nb Nb Nb Pt Nb Nb Nb Pt Nb Pt Nb Nb, Pm, ×1, 18.49, +20.2
Pt Nb Pt Pt Pt Nb Nb Nb Pt Nb Nb Nb Nb Pt Nb Pt Pt Nb Pt Pt Nb Nb Nb Nb Nb Nb Nb Nb Nb Pt Nb Pt, Pm, ×1, 18.49, +15.8
Nb Nb Pt Pt Nb Nb Nb Pt Nb Nb Nb Nb Nb Pt Nb Pt Pt Nb Pt Pt Nb Nb Nb Pt Pt Nb Nb Nb Nb Pt Nb Pt, Pm, ×1, 18.48, +12.1
Pt Nb Pt Pt Nb Nb Nb Pt Nb Nb Nb Nb Nb Pt Nb Nb Pt Pt Pt Pt Nb Nb Nb Pt Nb Nb Nb Nb Nb Pt Nb Pt, Pm, ×1, 18.52, +20.4
Nb Nb Pt Pt Nb Nb Nb Pt Nb Nb Nb Nb Nb Pt Nb Pt Pt Nb Pt Pt Nb Nb Nb Pt Nb Nb Pt Nb Nb Pt Nb Pt, Pm, ×1, 18.50, +9.8
Pt Nb Pt Pt Nb Nb Nb Nb Nb Nb Nb Pt Nb Pt Nb Pt Pt Nb Pt Pt Nb Nb Nb Pt Nb Nb Nb Nb Nb Pt Nb Pt, Pm, ×1, 18.49, +21.5
Nb Nb Pt Pt Pt Pt Nb Nb Nb Nb Nb Pt Nb Pt Nb Pt Nb Nb Pt Pt Nb Nb Nb Nb Nb Nb Nb Pt Nb Pt Nb Pt, Pm, ×1, 18.47, +13.5
Pt Nb Pt Pt Pt Nb Nb Nb Nb Nb Nb Pt Nb Pt Nb Nb Pt Nb Pt Pt Nb Pt Nb Nb Nb Nb Nb Pt Nb Pt Nb Nb, Pm, ×1, 18.51, +21.1
Pt Nb Pt Pt Nb Nb Nb Pt Nb Nb Nb Nb Nb Pt Pt Nb Pt Nb Pt Pt Nb Nb Nb Pt Nb Nb Nb Pt Nb Pt Nb Nb, Pm, ×1, 18.49, +17.3
Pt Pt Pt Pt Nb Nb Nb Nb Nb Nb Nb Pt Nb Pt Nb Pt Pt Nb Pt Pt Nb Nb Nb Nb Nb Nb Nb Nb Nb Pt Nb Pt, Pm, ×1, 18.54, +19.5
Pt Nb Pt Pt Nb Nb Nb Pt Pt Nb Nb Nb Nb Pt Nb Pt Pt Nb Pt Pt Nb Nb Nb Nb Pt Nb Nb Nb Nb Pt Nb Nb, Pm, ×1, 18.48, +12.1
Pt Nb Pt Pt Nb Nb Nb Pt Pt Nb Nb Nb Nb Pt Nb Pt Nb Nb Pt Pt Nb Nb Nb Pt Nb Nb Nb Nb Nb Pt Nb Pt, Pm, ×1, 18.48, +12.1
Pt Nb Pt Pt Nb Nb Nb Pt Nb Nb Nb Nb Nb Pt Nb Pt Pt Nb Pt Pt Nb Nb Nb Nb Nb Nb Nb Pt Nb Pt Nb Pt, Pm, ×1, 18.49, +21.5
Pt Nb Pt Pt Pt Nb Nb Pt Nb Nb Nb Nb Nb Pt Nb Pt Pt Nb Pt Pt Nb Nb Nb Nb Nb Nb Nb Nb Nb Pt Nb Pt, Pm, ×1, 18.51, +21.3
Pt Nb Pt Pt Nb Nb Nb Pt Nb Nb Nb Nb Nb Pt Nb Pt Nb Nb Pt Pt Nb Nb Nb Pt Nb Nb Nb Nb Pt Pt Nb Pt, Pm, ×1, 18.48, +9.1
Pt Pt Pt Pt Nb Nb Nb Nb Nb Nb Nb Nb Pt Pt Nb Pt Pt Pt Pt Pt Nb Nb Nb Nb Nb Nb Nb Nb Nb Pt Nb Nb, Pm, ×1, 18.50, +11.4
Pt Nb Pt Pt Nb Nb Nb Pt Nb Nb Nb Nb Nb Pt Nb Pt Nb Pt Pt Pt Nb Nb Nb Pt Nb Nb Nb Nb Nb Pt Nb Pt, Pm, ×1, 18.50, +16.2
Pt Nb Pt Pt Nb Nb Nb Pt Nb Nb Nb Nb Pt Pt Nb Pt Pt Nb Pt Pt Nb Nb Nb Pt Nb Nb Nb Nb Nb Pt Nb Nb, Pm, ×1, 18.51, +18.0
Pt Nb Pt Pt Nb Nb Nb Nb Nb Nb Nb Nb Nb Pt Nb Pt Pt Pt Pt Pt Nb Nb Nb Pt Nb Nb Nb Nb Nb Pt Nb Pt, Pm, ×1, 18.52, +20.8
Pt Pt Pt Pt Nb Nb Nb Pt Nb Nb Nb Nb Nb Pt Nb Pt Pt Nb Pt Pt Nb Nb Nb Nb Nb Nb Nb Nb Nb Pt Nb Pt, Pm, ×1, 18.52, +20.8
Pt Nb Pt Pt Nb Nb Nb Pt Nb Nb Nb Nb Nb Pt Pt Nb Pt Nb Pt Pt Nb Nb Nb Pt Nb Nb Nb Nb Nb Pt Pt Nb, Pm, ×1, 18.52, +8.2
Pt Nb Pt Pt Nb Nb Nb Pt Pt Nb Nb Nb Nb Pt Nb Nb Pt Nb Pt Pt Nb Nb Nb Pt Nb Nb Nb Nb Nb Pt Nb Pt, Pm, ×1, 18.50, +20.3
Pt Nb Pt Pt Nb Nb Nb Pt Nb Nb Pt Nb Nb Pt Nb Pt Pt Nb Pt Pt Nb Nb Nb Nb Nb Nb Nb Nb Nb Pt Nb Pt, Pm, ×1, 18.52, +17.4
Pt Nb Pt Pt Nb Nb Nb Pt Nb Nb Nb Nb Nb Pt Nb Pt Pt Nb Pt Pt Nb Nb Nb Pt Nb Nb Nb Nb Nb Pt Nb Pt, Pm, ×1, 18.52, 0.0
Pt Nb Pt Pt Nb Nb Nb Nb Nb Nb Nb Pt Nb Pt Nb Nb Pt Nb Pt Pt Pt Nb Nb Nb Nb Nb Nb Pt Nb Pt Nb Pt, Pm, ×1, 18.52, +15.2
Pt Nb Pt Pt Nb Nb Nb Nb Pt Nb Nb Nb Nb Pt Nb Pt Pt Nb Pt Pt Nb Nb Nb Nb Nb Nb Nb Pt Nb Pt Nb Pt, Pm, ×1, 18.51, +21.1
Pt Nb Pt Pt Nb Nb Nb Pt Nb Nb Nb Nb Nb Pt Nb Pt Pt Nb Pt Pt Nb Nb Nb Nb Nb Nb Nb Nb Nb Pt Pt Pt, Pm, ×1, 18.49, +21.4
Nb Nb Pt Pt Pt Nb Nb Pt Nb Nb Nb Nb Nb Pt Nb Pt Pt Nb Pt Pt Nb Nb Nb Pt Nb Nb Nb Nb Nb Pt Nb Pt, Pm, ×1, 18.50, +17.5
Pt Nb Pt Pt Nb Nb Nb Nb Pt Nb Nb Nb Nb Pt Nb Pt Pt Nb Pt Pt Nb Pt Nb Nb Nb Nb Nb Nb Nb Pt Nb Pt, Pm, ×1, 18.49, +21.4
Nb Nb Pt Pt Nb Pt Nb Pt Nb Nb Nb Nb Nb Pt Nb Pt Nb Nb Pt Pt Nb Nb Nb Pt Pt Nb Nb Nb Nb Pt Nb Pt, Pm, ×1, 18.48, +16.1
Pt Nb Pt Pt Nb Nb Nb Nb Pt Nb Nb Nb Nb Pt Nb Pt Pt Nb Pt Pt Nb Nb Nb Nb Pt Nb Nb Nb Nb Pt Nb Pt, Pm, ×1, 18.52, 0.0
Nb Pt Pt Pt Nb Nb Nb Pt Nb Nb Nb Nb Nb Pt Nb Pt Pt Nb Pt Pt Nb Nb Nb Pt Nb Nb Nb Nb Nb Pt Nb Pt, Pm, ×1, 18.50, +16.2
Pt Nb Pt Pt Nb Nb Nb Nb Pt Nb Nb Nb Pt Pt Nb Pt Nb Nb Pt Pt Nb Nb Nb Nb Pt Nb Nb Nb Pt Pt Nb Nb, Pm, ×1, 18.48, +12.0
Nb Nb Pt Pt Pt Nb Nb Nb Nb Nb Nb Nb Nb Pt Nb Pt Pt Nb Pt Pt Pt Nb Nb Nb Nb Nb Nb Pt Nb Pt Nb Pt, Pm, ×1, 18.52, +15.2
Nb Nb Pt Pt Nb Nb Nb Pt Nb Nb Nb Nb Nb Pt Nb Pt Pt Nb Pt Pt Nb Nb Nb Pt Nb Nb Nb Nb Nb Pt Pt Pt, Pm, ×1, 18.47, +10.6
Pt Nb Pt Pt Nb Nb Nb Pt Nb Nb Nb Pt Nb Pt Nb Pt Pt Nb Pt Pt Nb Nb Nb Pt Nb Nb Nb Nb Nb Pt Nb Nb, Pm, ×1, 18.49, +14.4
Nb Pt Pt Pt Nb Nb Nb Pt Nb Nb Nb Nb Nb Pt Nb Pt Nb Pt Pt Pt Nb Nb Nb Pt Nb Nb Nb Nb Nb Pt Nb Pt, Pm, ×1, 18.57, +13.4
Pt Nb Pt Pt Nb Nb Nb Pt Nb Nb Nb Nb Nb Pt Nb Nb Pt Nb Pt Pt Nb Nb Nb Pt Nb Nb Nb Pt Nb Pt Pt Nb, Pm, ×1, 18.49, +17.1
Nb Nb Pt Pt Pt Nb Nb Nb Nb Nb Pt Pt Pt Pt Nb Nb Nb Nb Pt Pt Pt Nb Nb Nb Nb Nb Nb Nb Pt Pt Nb Nb, Pm, ×1, 18.50, +16.6
Pt Nb Pt Pt Nb Pt Nb Nb Nb Nb Nb Nb Nb Pt Nb Pt Pt Nb Pt Pt Nb Pt Nb Nb Nb Nb Nb Nb Pt Pt Nb Nb, Pm, ×1, 18.45, +11.3
Pt Nb Pt Pt Nb Nb Nb Pt Nb Nb Nb Nb Nb Pt Nb Pt Pt Nb Pt Pt Nb Nb Nb Nb Nb Nb Pt Nb Nb Pt Nb Pt, Pm, ×1, 18.51, +19.4
Pt Nb Pt Pt Nb Nb Nb Nb Nb Nb Nb Pt Nb Pt Nb Pt Pt Pt Pt Pt Nb Nb Nb Nb Nb Nb Nb Pt Nb Pt Nb Nb, Pm, ×1, 18.54, +16.4
Pt Nb Pt Pt Nb Nb Nb Nb Pt Nb Nb Nb Pt Pt Nb Nb Pt Nb Pt Pt Nb Nb Nb Pt Nb Nb Nb Nb Nb Pt Nb Pt, Pm, ×1, 18.46, +21.6
Pt Nb Pt Pt Nb Nb Nb Pt Nb Nb Nb Nb Nb Pt Nb Pt Pt Pt Pt Pt Nb Nb Nb Pt Nb Nb Nb Nb Nb Pt Nb Nb, Pm, ×1, 18.52, +20.5
Nb Nb Pt Pt Pt Pt Nb Nb Pt Nb Nb Nb Nb Pt Nb Pt Nb Nb Pt Pt Nb Nb Nb Nb Pt Nb Nb Nb Nb Pt Nb Pt, Pm, ×1, 18.49, +17.1
Pt Nb Pt Pt Pt Nb Nb Nb Nb Nb Nb Pt Pt Pt Nb Nb Nb Nb Pt Pt Pt Nb Nb Nb Nb Nb Nb Pt Nb Pt Nb Nb, Pm, ×1, 18.54, +15.8
Pt Nb Pt Pt Nb Nb Nb Nb Nb Nb Pt Nb Nb Pt Nb Pt Pt Nb Pt Pt Nb Nb Nb Pt Nb Nb Nb Nb Nb Pt Nb Pt, Pm, ×1, 18.51, +19.4
Pt Nb Pt Pt Nb Nb Nb Pt Nb Nb Pt Nb Nb Pt Nb Pt Nb Nb Pt Pt Nb Nb Nb Pt Nb Nb Nb Nb Nb Pt Nb Pt, Pm, ×1, 18.50, +9.8
Pt Nb Pt Pt Nb Nb Nb Pt Nb Nb Nb Nb Nb Pt Nb Nb Pt Nb Pt Pt Nb Nb Nb Pt Nb Nb Nb Pt Nb Pt Nb Pt, Pm, ×1, 18.49, +14.4
Pt Nb Pt Pt Nb Nb Nb Pt Nb Nb Nb Nb Nb Pt Nb Pt Pt Nb Pt Pt Nb Nb Nb Pt Pt Nb Nb Nb Nb Pt Nb Nb, Pm, ×1, 18.51, +20.3
Pt Nb Pt Pt Pt Nb Nb Nb Nb Nb Nb Nb Nb Pt Nb Pt Pt Nb Pt Pt Nb Nb Nb Pt Nb Nb Nb Nb Nb Pt Nb Pt, Pm, ×1, 18.51, +21.1
Pt Nb Pt Pt Nb Nb Nb Nb Nb Nb Nb Pt Nb Pt Nb Pt Pt Nb Pt Pt Nb Pt Nb Nb Nb Nb Nb Pt Nb Pt Nb Nb, Pm, ×1, 18.52, +21.6
Pt Pt Pt Pt Nb Nb Nb Pt Nb Nb Nb Nb Nb Pt Nb Pt Nb Nb Pt Pt Nb Nb Nb Pt Nb Nb Nb Nb Nb Pt Nb Pt, Pm, ×1, 18.50, +17.6
Nb Pt Pt Pt Nb Nb Nb Pt Nb Nb Nb Pt Nb Pt Nb Nb Pt Nb Pt Pt Nb Nb Nb Pt Nb Nb Nb Pt Nb Pt Nb Nb, Pm, ×1, 18.52, +14.2
Pt Nb Pt Pt Nb Nb Nb Pt Nb Nb Nb Nb Nb Pt Nb Pt Pt Pt Pt Pt Nb Nb Nb Nb Nb Nb Nb Nb Nb Pt Nb Pt, Pm, ×1, 18.52, +20.9
Pt Nb Pt Pt Nb Nb Nb Pt Nb Nb Nb Nb Nb Pt Pt Nb Pt Pt Pt Pt Nb Nb Nb Nb Nb Nb Nb Nb Nb Pt Pt Nb, Pm, ×1, 18.50, +19.5
Nb Nb Pt Pt Pt Nb Nb Nb Nb Nb Nb Nb Pt Pt Nb Pt Nb Nb Pt Pt Pt Nb Nb Nb Nb Nb Nb Nb Pt Pt Nb Pt, Pm, ×1, 18.56, +10.6
Pt Nb Pt Pt Nb Pt Nb Nb Pt Nb Nb Nb Nb Pt Nb Nb Pt Nb Pt Pt Nb Nb Nb Nb Pt Nb Pt Nb Nb Pt Nb Nb, Pm, ×1, 18.49, +17.2
Nb Pt Pt Pt Nb Nb Nb Nb Nb Nb Pt Nb Pt Pt Nb Nb Nb Pt Pt Pt Nb Nb Nb Nb Nb Nb Pt Nb Pt Pt Nb Nb, Pm, ×1, 18.60, +21.7
Pt Pt Pt Pt Nb Nb Nb Nb Nb Nb Nb Nb Nb Pt Nb Pt Pt Nb Pt Pt Nb Nb Nb Pt Nb Nb Nb Nb Nb Pt Nb Pt, Pm, ×1, 18.52, +20.9
Nb Nb Pt Pt Nb Nb Nb Pt Pt Nb Nb Nb Nb Pt Nb Pt Pt Nb Pt Pt Nb Nb Nb Nb Pt Nb Nb Nb Nb Pt Nb Pt, Pm, ×1, 18.51, +20.3
Pt Nb Pt Pt Nb Nb Nb Nb Nb Nb Nb Pt Nb Pt Nb Nb Pt Nb Pt Pt Nb Nb Nb Nb Pt Nb Nb Pt Pt Pt Nb Nb, Pm, ×1, 18.57, +18.4
Pt Nb Pt Pt Nb Nb Nb Nb Pt Nb Nb Nb Nb Pt Nb Pt Pt Nb Pt Pt Nb Nb Nb Nb Pt Nb Nb Nb Nb Pt Pt Nb, Pm, ×1, 18.46, +18.1
Nb Pt Pt Pt Pt Nb Nb Nb Nb Nb Nb Pt Nb Pt Nb Nb Nb Pt Pt Pt Pt Nb Nb Nb Nb Nb Nb Pt Nb Pt Nb Nb, Pm, ×1, 18.58, +9.7
Pt Nb Pt Pt Nb Nb Nb Pt Nb Nb Nb Nb Nb Pt Nb Pt Nb Nb Pt Pt Nb Nb Nb Pt Nb Nb Nb Pt Nb Pt Nb Pt, Pm, ×1, 18.47, +18.0
Nb Pt Pt Pt Nb Nb Nb Pt Nb Nb Nb Nb Nb Pt Nb Pt Nb Nb Pt Pt Nb Nb Nb Pt Pt Nb Nb Nb Nb Pt Nb Pt, Pm, ×1, 18.49, +16.0
Nb Nb Pt Pt Nb Pt Nb Pt Nb Nb Nb Nb Nb Pt Nb Pt Pt Nb Pt Pt Nb Nb Nb Pt Nb Nb Nb Nb Nb Pt Nb Pt, Pm, ×1, 18.46, +18.0
Pt Nb Pt Pt Nb Pt Nb Nb Nb Nb Nb Pt Nb Pt Nb Nb Pt Nb Pt Pt Nb Nb Nb Pt Nb Nb Nb Pt Nb Pt Nb Nb, Pm, ×1, 18.52, +21.5
Pt Nb Pt Pt Nb Nb Nb Pt Nb Nb Nb Nb Nb Pt Pt Nb Pt Nb Pt Pt Pt Nb Nb Pt Nb Nb Nb Nb Nb Pt Nb Nb, Pm, ×1, 18.50, +20.3
Pt Nb Pt Pt Nb Nb Nb Pt Nb Nb Pt Nb Pt Pt Nb Nb Pt Nb Pt Pt Nb Nb Nb Pt Nb Nb Nb Nb Nb Pt Nb Nb, Pm, ×1, 18.52, +21.5
Nb Pt Pt Pt Nb Nb Nb Nb Nb Nb Nb Pt Pt Pt Pt Nb Nb Nb Pt Pt Nb Nb Nb Nb Nb Nb Nb Pt Pt Pt Nb Nb, Pm, ×1, 18.51, +21.1
Pt Nb Pt Pt Nb Nb Nb Pt Nb Nb Nb Nb Nb Pt Nb Pt Pt Nb Pt Pt Pt Nb Nb Nb Nb Nb Nb Nb Nb Pt Nb Pt, Pm, ×1, 18.51, +21.1
Pt Nb Pt Pt Nb Nb Nb Pt Nb Nb Nb Pt Nb Pt Nb Pt Pt Nb Pt Pt Nb Nb Nb Nb Nb Nb Nb Nb Nb Pt Nb Pt, Pm, ×1, 18.49, +15.8
Pt Pt Pt Pt Nb Nb Nb Pt Nb Nb Nb Nb Nb Pt Nb Nb Pt Nb Pt Pt Nb Nb Nb Pt Nb Nb Nb Nb Nb Pt Nb Pt, Pm, ×1, 18.52, +20.5

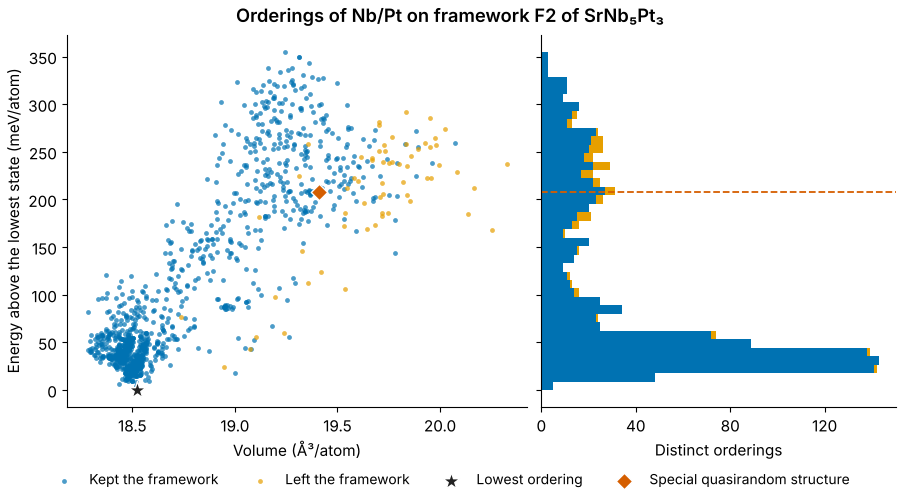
A sample of 1,230 orderings of Nb/Pt in the 36-atom cell of framework F2, weighted towards low energies, lies from 0.0 to +355.3 meV/atom once relaxed. The special quasirandom structure lies at +208.4. In 62 the atoms left the framework.
